# Powder patterns and thermal motion: K2TlAgHg2Sb6O18, polymorph F1

DFT here is VASP in r²SCAN+rVV10.

The nominal charges in K2TlAgHg2Sb6O18 are K +1, Tl +1, Ag +1, Hg +1, Sb +5 and O -2.

The phonons here are calculated in the learned interatomic potential that was used for the structure search.

A powder pattern is how a laboratory would recognise the phase. The lines' places follow from the cell by Bragg's law, λ = 2d sin θ, and their strengths from the structure factor F = Σ f·exp(−2π² g·U·g)·exp(2πi g·r), summed over the atoms. Here g is the reciprocal vector of length 1/d, r an atom's place, U its tensor of mean square displacements, and f its scattering strength. For X-rays f starts at the atomic number and falls with sin θ/λ, and for neutrons it's a fixed length, which doesn't grow with the atomic number. Both come from standard tables for neutral, natural atoms. The wavelength is set to λ = 1.5406 Å (copper Kα₁) throughout.

Polymorph F1 is an ensemble of orderings. Patterns were simulated for ordering F1-1 (P1, 60 atoms) and ordering F1-26 (P1, 60 atoms), which stand for 70% and 29% of its weight at 300 K, each for itself and for any uncalculated orderings that are assigned to it. The drawn pattern is their sum with those weights. Each is a periodic ordering, so disorder within a crystal isn't included.

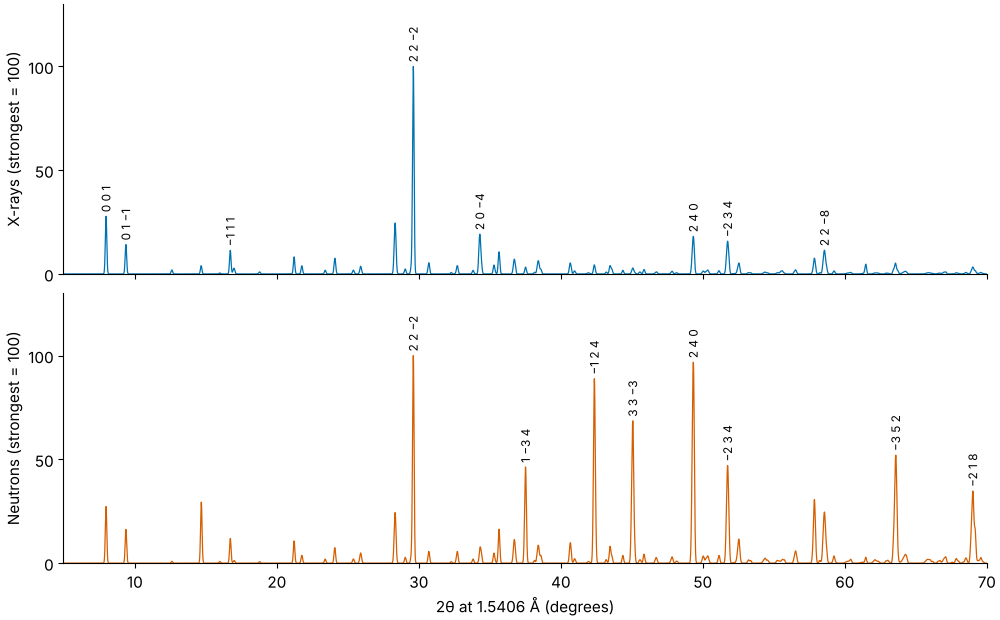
The calculated powder pattern of ordering F1-1 and ordering F1-26, added by their weights as separate crystallites, for X-rays (top) and neutrons (bottom). Lines are given a full width of 0.12°, and some strong peaks are labelled, in the conventional cell of ordering F1-1, by the reflection that adds the most at their top.

## Ordering F1-1

DFT's static cell, in P1, has a = 7.378, b = 10.383 and c = 12.744 Å, with α = 114.0°, β = 106.7° and γ = 90.1°. The thermal strain comes from the learned potential's phonons in twelve strained cells. To first order it is the elastic compliance times Σ E·γ/V, where E is a mode's energy with its zero-point part, γ its Grüneisen tensor and V the volume. At 300 K that gives 0.27%, 0.33% and 0.34% along a, b and c. The cell then has a = 7.398, b = 10.418 and c = 12.788 Å, with α = 114.0°, β = 106.7° and γ = 90.1°, which is 1.0% larger in volume. The fractional coordinates are left as DFT's.

### Thermal motion

An atom of mass m has U = Σ E·e·e*/(m·ω²), averaged over the mesh's wave vectors and summed over the branches, where E is a mode's energy with its zero-point part and e the atom's part of its eigenvector. These come from the learned potential's harmonic phonons, on a mesh of 8×6×6. A finite mesh misses a little of the longest waves' motion. At 300 K the distinct sites have the following, in Å², with B = 8π²U for the mean.

| Element and Wyckoff letter | x | y | z | Least U | Middle | Greatest | Mean U | B |
| --- | --- | --- | --- | --- | --- | --- | --- | --- |
| O a | 0.0189 | 0.3049 | 0.9994 | 0.0036 | 0.0073 | 0.0175 | 0.0095 | 0.75 |
| O a | 0.0150 | 0.7029 | 0.9997 | 0.0035 | 0.0063 | 0.0123 | 0.0073 | 0.58 |
| O a | 0.2817 | 0.5697 | 0.1300 | 0.0034 | 0.0064 | 0.0092 | 0.0063 | 0.50 |
| O a | 0.7608 | 0.4370 | 0.8727 | 0.0034 | 0.0067 | 0.0156 | 0.0085 | 0.67 |
| O a | 0.1569 | 0.4449 | 0.8716 | 0.0035 | 0.0067 | 0.0081 | 0.0061 | 0.49 |
| O a | 0.8858 | 0.5648 | 0.1272 | 0.0033 | 0.0065 | 0.0132 | 0.0077 | 0.60 |
| O a | 0.5191 | 0.4422 | 0.0000 | 0.0036 | 0.0065 | 0.0139 | 0.0080 | 0.63 |
| O a | 0.5224 | 0.0569 | 0.0000 | 0.0034 | 0.0061 | 0.0122 | 0.0072 | 0.57 |
| O a | 0.2551 | 0.1858 | 0.8702 | 0.0033 | 0.0061 | 0.0126 | 0.0073 | 0.58 |
| O a | 0.7838 | 0.3198 | 0.1360 | 0.0035 | 0.0068 | 0.0132 | 0.0079 | 0.62 |
| O a | 0.3845 | 0.3149 | 0.1304 | 0.0033 | 0.0062 | 0.0132 | 0.0076 | 0.60 |
| O a | 0.6462 | 0.1848 | 0.8641 | 0.0034 | 0.0069 | 0.0128 | 0.0077 | 0.61 |
| O a | 0.6776 | 0.9677 | 0.3342 | 0.0034 | 0.0062 | 0.0093 | 0.0063 | 0.50 |
| O a | 0.6785 | 0.3622 | 0.3332 | 0.0033 | 0.0062 | 0.0111 | 0.0069 | 0.54 |
| O a | 0.9373 | 0.2324 | 0.4640 | 0.0033 | 0.0063 | 0.0089 | 0.0062 | 0.49 |
| O a | 0.4225 | 0.1008 | 0.2022 | 0.0034 | 0.0061 | 0.0116 | 0.0070 | 0.55 |
| O a | 0.8020 | 0.0946 | 0.2000 | 0.0032 | 0.0064 | 0.0141 | 0.0079 | 0.62 |
| O a | 0.5445 | 0.2347 | 0.4623 | 0.0033 | 0.0061 | 0.0108 | 0.0067 | 0.53 |
| O a | 0.1699 | 0.1104 | 0.3188 | 0.0035 | 0.0063 | 0.0073 | 0.0057 | 0.45 |
| O a | 0.1678 | 0.7232 | 0.3322 | 0.0034 | 0.0062 | 0.0100 | 0.0065 | 0.52 |
| O a | 0.9166 | 0.8519 | 0.2015 | 0.0034 | 0.0060 | 0.0118 | 0.0071 | 0.56 |
| O a | 0.4323 | 0.9899 | 0.4652 | 0.0033 | 0.0064 | 0.0109 | 0.0069 | 0.54 |
| O a | 0.0496 | 0.9853 | 0.4643 | 0.0032 | 0.0058 | 0.0097 | 0.0062 | 0.49 |
| O a | 0.3103 | 0.8538 | 0.2035 | 0.0033 | 0.0065 | 0.0110 | 0.0069 | 0.55 |
| O a | 0.3425 | 0.6338 | 0.6645 | 0.0034 | 0.0064 | 0.0111 | 0.0070 | 0.55 |
| O a | 0.3427 | 0.0294 | 0.6662 | 0.0033 | 0.0062 | 0.0108 | 0.0068 | 0.53 |
| O a | 0.6025 | 0.8970 | 0.7963 | 0.0033 | 0.0063 | 0.0135 | 0.0077 | 0.61 |
| O a | 0.0806 | 0.7727 | 0.5369 | 0.0033 | 0.0059 | 0.0109 | 0.0067 | 0.53 |
| O a | 0.4733 | 0.7675 | 0.5347 | 0.0033 | 0.0064 | 0.0087 | 0.0061 | 0.48 |
| O a | 0.2203 | 0.8985 | 0.7983 | 0.0034 | 0.0062 | 0.0124 | 0.0073 | 0.58 |
| O a | 0.8517 | 0.7900 | 0.6808 | 0.0036 | 0.0064 | 0.0074 | 0.0058 | 0.46 |
| O a | 0.8360 | 0.3894 | 0.6672 | 0.0034 | 0.0060 | 0.0102 | 0.0065 | 0.52 |
| O a | 0.5849 | 0.5205 | 0.5349 | 0.0032 | 0.0057 | 0.0097 | 0.0062 | 0.49 |
| O a | 0.1055 | 0.6482 | 0.7945 | 0.0033 | 0.0062 | 0.0131 | 0.0076 | 0.60 |
| O a | 0.7147 | 0.6504 | 0.7972 | 0.0034 | 0.0066 | 0.0139 | 0.0080 | 0.63 |
| O a | 0.9665 | 0.5244 | 0.5336 | 0.0033 | 0.0065 | 0.0103 | 0.0067 | 0.53 |
| K a | 0.2377 | 0.3807 | 0.4746 | 0.0071 | 0.0072 | 0.0429 | 0.0191 | 1.51 |
| K a | 0.3734 | 0.5204 | 0.3274 | 0.0073 | 0.0075 | 0.0420 | 0.0189 | 1.49 |
| K a | 0.7645 | 0.9115 | 0.5307 | 0.0073 | 0.0074 | 0.0403 | 0.0183 | 1.45 |
| K a | 0.0501 | 0.1949 | 0.6733 | 0.0072 | 0.0076 | 0.0407 | 0.0185 | 1.46 |
| Ag a | 0.5775 | 0.7218 | 0.1606 | 0.0120 | 0.0149 | 0.0404 | 0.0225 | 1.77 |
| Ag a | 0.2809 | 0.8686 | 0.0064 | 0.0138 | 0.0187 | 0.0442 | 0.0256 | 2.02 |
| Sb a | 0.9283 | 0.5457 | 0.8338 | 0.0024 | 0.0032 | 0.0036 | 0.0031 | 0.24 |
| Sb a | 0.0969 | 0.7089 | 0.1646 | 0.0024 | 0.0032 | 0.0033 | 0.0029 | 0.23 |
| Sb a | 0.7717 | 0.3707 | 0.0001 | 0.0023 | 0.0034 | 0.0034 | 0.0031 | 0.24 |
| Sb a | 0.2663 | 0.3740 | 0.0007 | 0.0023 | 0.0032 | 0.0036 | 0.0030 | 0.24 |
| Sb a | 0.5983 | 0.2119 | 0.1664 | 0.0023 | 0.0031 | 0.0033 | 0.0029 | 0.23 |
| Sb a | 0.7612 | 0.3771 | 0.5003 | 0.0023 | 0.0029 | 0.0031 | 0.0028 | 0.22 |
| Sb a | 0.4307 | 0.0439 | 0.3344 | 0.0023 | 0.0031 | 0.0032 | 0.0029 | 0.23 |
| Sb a | 0.9265 | 0.0414 | 0.3347 | 0.0024 | 0.0031 | 0.0033 | 0.0029 | 0.23 |
| Sb a | 0.2613 | 0.8765 | 0.4997 | 0.0023 | 0.0029 | 0.0031 | 0.0027 | 0.22 |
| Sb a | 0.4312 | 0.0449 | 0.8329 | 0.0023 | 0.0031 | 0.0033 | 0.0029 | 0.23 |
| Sb a | 0.0979 | 0.7096 | 0.6654 | 0.0024 | 0.0031 | 0.0033 | 0.0029 | 0.23 |
| Sb a | 0.5904 | 0.7064 | 0.6656 | 0.0023 | 0.0031 | 0.0035 | 0.0030 | 0.23 |
| Hg a | 0.4246 | 0.6079 | 0.9030 | 0.0097 | 0.0178 | 0.0218 | 0.0165 | 1.30 |
| Hg a | 0.6754 | 0.8436 | 0.0113 | 0.0094 | 0.0300 | 0.0523 | 0.0306 | 2.41 |
| Hg a | 0.0667 | 0.0966 | 0.1165 | 0.0053 | 0.0173 | 0.0252 | 0.0160 | 1.26 |
| Hg a | 0.9461 | 0.9704 | 0.8829 | 0.0052 | 0.0197 | 0.0245 | 0.0165 | 1.30 |
| Tl a | 0.8171 | 0.5953 | 0.3213 | 0.0131 | 0.0162 | 0.0193 | 0.0162 | 1.28 |
| Tl a | 0.4967 | 0.2804 | 0.6839 | 0.0123 | 0.0191 | 0.0215 | 0.0176 | 1.39 |

| T (K) | Mean U of O | Mean U of K | Mean U of Ag | Mean U of Sb | Mean U of Hg | Mean U of Tl |
| --- | --- | --- | --- | --- | --- | --- |
| 0 | 0.0031 | 0.0035 | 0.0025 | 0.0008 | 0.0017 | 0.0017 |
| 100 | 0.0038 | 0.0071 | 0.0083 | 0.0012 | 0.0068 | 0.0058 |
| 200 | 0.0053 | 0.0127 | 0.0161 | 0.0020 | 0.0133 | 0.0113 |
| 300 | 0.0071 | 0.0187 | 0.0240 | 0.0029 | 0.0199 | 0.0169 |
| 400 | 0.0090 | 0.0247 | 0.0319 | 0.0038 | 0.0265 | 0.0225 |
| 600 | 0.0130 | 0.0369 | 0.0478 | 0.0057 | 0.0396 | 0.0338 |
| 900 | 0.0191 | 0.0552 | 0.0717 | 0.0085 | 0.0594 | 0.0506 |

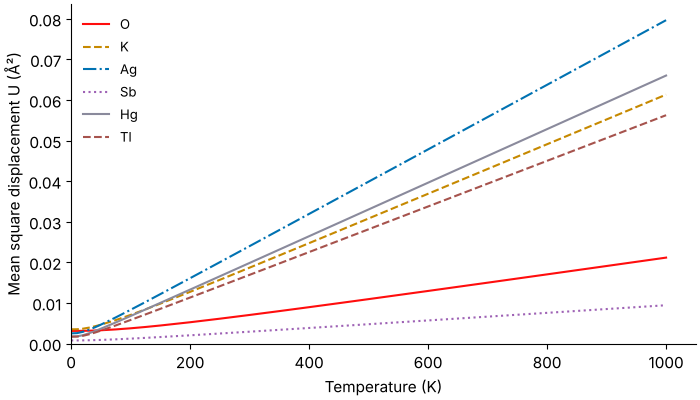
The harmonic mean square displacement along one direction in ordering F1-1, averaged over directions and over each element's atoms. What remains at 0 K is zero-point motion.

### The strongest X-ray line, worked through

For 2 2 −2, d = 3.0139 Å, so 2θ = 29.62° and sin θ/λ = 0.1659 per Å. Each element's sum is over its atoms in the calculated cell of 60, and holds their phases and thermal factors.

| Element | f (electrons) | Sum, real part | Imaginary part |
| --- | --- | --- | --- |
| O | 6.20 | 0.176 | −0.158 |
| K | 14.76 | 0.707 | 3.294 |
| Ag | 40.21 | −0.374 | 1.850 |
| Sb | 43.05 | −2.146 | 11.715 |
| Hg | 70.89 | 2.575 | 1.984 |
| Tl | 71.59 | 0.771 | 1.762 |

Adding f times each sum gives |F| = 904.3 electrons. The line's strength is |F|² times the number of equivalent reflections, 2, times the Lorentz and polarisation factor (1 + cos²2θ)/(sin²θ·cos θ) = 27.8. Neutrons have the same form without the factor 1 + cos²2θ.

### Lines

From 2θ = 3.1° to 70°, 486 distinct reflections reach 1% of the strongest for X-rays or for neutrons. These are the 150 strongest. Reflections that overlap are listed apart.

| h k l | d (Å) | 2θ (°) | Equivalents | X-ray F (electrons) | X-ray strength (strongest = 100) | Neutron F (fm) | Neutron strength (strongest = 100) |
| --- | --- | --- | --- | --- | --- | --- | --- |
| 0 0 1 | 11.0855 | 7.97 | 2 | 211.9 | 81.2 | 33.7 | 86.5 |
| 0 1 −1 | 9.4297 | 9.37 | 2 | 129.5 | 21.9 | 23.2 | 29.8 |
| 0 1 0 | 9.4278 | 9.37 | 2 | 125.3 | 20.5 | 21.2 | 24.7 |
| 1 −1 0 | 6.0357 | 14.66 | 2 | 154.8 | 12.6 | 35.4 | 28.4 |
| 0 1 −2 | 6.0284 | 14.68 | 2 | 33.4 | 0.6 | 28.6 | 18.5 |
| 1 1 −1 | 6.0278 | 14.68 | 2 | 72.1 | 2.7 | 29.2 | 19.3 |
| 0 1 1 | 6.0269 | 14.69 | 2 | 45.1 | 1.1 | 36.9 | 30.8 |
| 1 −1 1 | 5.3046 | 16.70 | 2 | 190.5 | 14.7 | 28.0 | 13.7 |
| −1 1 1 | 5.2972 | 16.72 | 2 | 198.4 | 15.9 | 29.7 | 15.4 |
| 0 2 −1 | 5.2089 | 17.01 | 2 | 145.0 | 8.2 | 17.2 | 5.0 |
| 1 −2 1 | 4.1862 | 21.21 | 2 | 208.7 | 10.8 | 35.3 | 13.7 |
| 1 −2 0 | 4.1842 | 21.22 | 2 | 205.7 | 10.4 | 33.4 | 12.3 |
| 2 −1 1 | 3.1560 | 28.25 | 2 | 290.7 | 11.4 | 41.9 | 11.1 |
| 2 1 0 | 3.1535 | 28.28 | 2 | 233.2 | 7.3 | 36.5 | 8.4 |
| −2 1 2 | 3.1516 | 28.29 | 2 | 333.4 | 15.0 | 47.8 | 14.5 |
| 2 1 −3 | 3.1495 | 28.31 | 2 | 257.9 | 9.0 | 41.9 | 11.1 |
| 1 1 −4 | 3.1484 | 28.32 | 2 | 274.9 | 10.2 | 39.2 | 9.7 |
| 1 −3 1 | 3.1452 | 28.35 | 2 | 275.4 | 10.2 | 41.4 | 10.8 |
| 0 3 −3 | 3.1432 | 28.37 | 2 | 227.3 | 6.9 | 35.6 | 8.0 |
| 1 3 −2 | 3.1418 | 28.38 | 2 | 381.8 | 19.5 | 52.9 | 17.6 |
| 2 −2 0 | 3.0179 | 29.58 | 2 | 733.8 | 66.0 | 112.6 | 73.8 |
| 0 2 −4 | 3.0142 | 29.61 | 2 | 861.3 | 90.7 | 123.2 | 88.2 |
| 2 2 −2 | 3.0139 | 29.62 | 2 | 904.3 | 100.0 | 131.2 | 100.0 |
| 0 2 2 | 3.0135 | 29.62 | 2 | 822.5 | 82.7 | 115.4 | 77.2 |
| 2 0 2 | 2.6166 | 34.24 | 2 | 671.8 | 40.4 | 33.4 | 5.0 |
| 2 0 −4 | 2.6118 | 34.31 | 2 | 615.4 | 33.7 | 63.4 | 17.7 |
| 0 4 −2 | 2.6044 | 34.41 | 2 | 462.5 | 18.9 | 62.3 | 17.0 |
| 2 −3 1 | 2.5175 | 35.63 | 2 | 322.0 | 8.5 | 56.9 | 13.3 |
| 2 −3 0 | 2.5167 | 35.65 | 2 | 339.6 | 9.4 | 58.1 | 13.9 |
| 0 2 −5 | 2.4469 | 36.70 | 2 | 282.1 | 6.1 | 50.6 | 10.0 |
| 1 −4 2 | 2.4430 | 36.76 | 2 | 250.7 | 4.8 | 44.7 | 7.8 |
| 1 −4 1 | 2.4425 | 36.77 | 2 | 268.9 | 5.5 | 47.0 | 8.6 |
| −3 1 1 | 2.4004 | 37.44 | 2 | 55.5 | 0.2 | 60.1 | 13.6 |
| 3 1 −2 | 2.3989 | 37.46 | 2 | 96.5 | 0.7 | 74.8 | 21.0 |
| 2 −3 2 | 2.3976 | 37.48 | 2 | 126.9 | 1.2 | 61.4 | 14.1 |
| 0 1 −5 | 2.3975 | 37.48 | 2 | 30.3 | 0.1 | 64.5 | 15.6 |
| 0 1 4 | 2.3972 | 37.49 | 2 | 100.3 | 0.7 | 45.0 | 7.6 |
| 1 −3 4 | 2.3963 | 37.50 | 2 | 211.9 | 3.3 | 77.9 | 22.7 |
| −2 3 1 | 2.3955 | 37.51 | 2 | 93.7 | 0.6 | 56.5 | 12.0 |
| 2 3 −1 | 2.3944 | 37.53 | 2 | 161.6 | 1.9 | 67.3 | 16.9 |
| 1 3 1 | 2.3942 | 37.54 | 2 | 133.1 | 1.3 | 53.2 | 10.6 |
| −1 3 2 | 2.3939 | 37.54 | 2 | 146.4 | 1.6 | 56.7 | 12.0 |
| 1 3 −5 | 2.3929 | 37.56 | 2 | 28.0 | 0.1 | 61.4 | 14.1 |
| 2 3 −4 | 2.3928 | 37.56 | 2 | 175.1 | 2.2 | 75.8 | 21.4 |
| 1 4 −1 | 2.3306 | 38.60 | 2 | 254.8 | 4.5 | 46.4 | 7.7 |
| 3 −2 1 | 2.1360 | 42.28 | 2 | 127.2 | 0.9 | 94.1 | 26.8 |
| 1 −2 5 | 2.1340 | 42.32 | 2 | 175.5 | 1.7 | 103.5 | 32.3 |
| −3 2 2 | 2.1339 | 42.32 | 2 | 108.7 | 0.7 | 91.2 | 25.1 |
| 3 2 −1 | 2.1337 | 42.32 | 2 | 160.8 | 1.4 | 103.7 | 32.4 |
| 1 2 3 | 2.1329 | 42.34 | 2 | 207.3 | 2.4 | 122.3 | 45.1 |
| 3 2 −4 | 2.1319 | 42.36 | 2 | 120.7 | 0.8 | 93.6 | 26.4 |
| −1 2 4 | 2.1316 | 42.37 | 2 | 270.7 | 4.1 | 120.6 | 43.8 |
| 1 2 −6 | 2.1313 | 42.38 | 2 | 95.9 | 0.5 | 94.4 | 26.8 |
| 2 −4 1 | 2.1309 | 42.38 | 2 | 82.8 | 0.4 | 81.0 | 19.7 |
| 0 4 −5 | 2.1291 | 42.42 | 2 | 129.9 | 0.9 | 95.4 | 27.3 |
| 0 4 1 | 2.1285 | 42.43 | 2 | 211.8 | 2.5 | 115.0 | 39.7 |
| 2 4 −3 | 2.1281 | 42.44 | 2 | 34.5 | 0.1 | 78.2 | 18.4 |
| 3 −1 2 | 2.0147 | 44.96 | 2 | 94.8 | 0.4 | 93.6 | 23.8 |
| 2 −1 4 | 2.0138 | 44.98 | 2 | 171.3 | 1.4 | 78.7 | 16.8 |
| 3 1 1 | 2.0137 | 44.98 | 2 | 43.1 | 0.1 | 80.1 | 17.4 |
| 2 1 3 | 2.0130 | 45.00 | 2 | 162.2 | 1.3 | 90.7 | 22.3 |
| 3 −3 0 | 2.0119 | 45.02 | 2 | 144.1 | 1.0 | 125.1 | 42.4 |
| −3 1 4 | 2.0113 | 45.04 | 2 | 48.8 | 0.1 | 71.9 | 14.0 |
| 3 1 −5 | 2.0105 | 45.06 | 2 | 145.2 | 1.0 | 72.4 | 14.2 |
| −2 1 5 | 2.0103 | 45.06 | 2 | 232.4 | 2.6 | 92.9 | 23.3 |
| 2 1 −6 | 2.0099 | 45.07 | 2 | 142.9 | 1.0 | 63.8 | 11.0 |
| 0 3 −6 | 2.0095 | 45.08 | 2 | 107.1 | 0.6 | 108.1 | 31.6 |
| 3 3 −3 | 2.0093 | 45.09 | 2 | 173.9 | 1.5 | 115.7 | 36.2 |
| 0 3 3 | 2.0090 | 45.09 | 2 | 24.4 | 0.0 | 85.6 | 19.8 |
| 1 −5 2 | 2.0063 | 45.16 | 2 | 77.8 | 0.3 | 60.8 | 10.0 |
| 0 5 −4 | 2.0055 | 45.17 | 2 | 82.3 | 0.3 | 67.1 | 12.1 |
| 0 5 −1 | 2.0052 | 45.18 | 2 | 87.8 | 0.4 | 67.7 | 12.3 |
| 1 5 −3 | 2.0048 | 45.19 | 2 | 237.7 | 2.7 | 62.1 | 10.4 |
| 4 0 −2 | 1.8495 | 49.23 | 2 | 611.9 | 14.9 | 184.5 | 79.2 |
| 0 0 6 | 1.8476 | 49.28 | 2 | 660.6 | 17.3 | 185.9 | 80.2 |
| 2 −4 4 | 1.8470 | 49.30 | 2 | 555.2 | 12.2 | 178.1 | 73.6 |
| −2 4 2 | 1.8449 | 49.36 | 2 | 443.2 | 7.8 | 155.2 | 55.7 |
| 2 4 0 | 1.8448 | 49.36 | 2 | 624.7 | 15.4 | 179.3 | 74.4 |
| 2 4 −6 | 1.8435 | 49.40 | 2 | 664.1 | 17.4 | 187.8 | 81.5 |
| 4 −1 0 | 1.7693 | 51.62 | 2 | 315.5 | 3.6 | 65.7 | 9.3 |
| 4 1 −1 | 1.7684 | 51.64 | 2 | 335.5 | 4.0 | 71.8 | 11.1 |
| 3 −3 3 | 1.7682 | 51.65 | 2 | 303.9 | 3.3 | 66.1 | 9.4 |
| −4 1 3 | 1.7677 | 51.67 | 2 | 277.5 | 2.7 | 59.5 | 7.6 |
| 1 −1 6 | 1.7675 | 51.67 | 2 | 285.1 | 2.9 | 59.5 | 7.6 |
| 2 −3 5 | 1.7674 | 51.68 | 2 | 380.7 | 5.2 | 79.4 | 13.5 |
| 1 1 5 | 1.7671 | 51.69 | 2 | 219.9 | 1.7 | 62.1 | 8.3 |
| 4 1 −4 | 1.7670 | 51.69 | 2 | 335.4 | 4.0 | 69.7 | 10.4 |
| 3 3 0 | 1.7662 | 51.72 | 2 | 314.0 | 3.5 | 67.9 | 9.9 |
| 2 3 2 | 1.7659 | 51.72 | 2 | 258.9 | 2.4 | 68.1 | 9.9 |
| −1 1 6 | 1.7658 | 51.73 | 2 | 291.7 | 3.0 | 62.7 | 8.4 |
| −3 3 3 | 1.7657 | 51.73 | 2 | 370.6 | 4.9 | 80.7 | 13.9 |
| −2 3 4 | 1.7649 | 51.76 | 2 | 450.9 | 7.2 | 94.1 | 19.0 |
| 2 −5 3 | 1.7644 | 51.77 | 2 | 290.6 | 3.0 | 61.8 | 8.2 |
| 3 3 −6 | 1.7642 | 51.78 | 2 | 341.5 | 4.1 | 75.3 | 12.1 |
| 1 −5 5 | 1.7637 | 51.79 | 2 | 319.4 | 3.6 | 67.6 | 9.8 |
| 2 −5 0 | 1.7635 | 51.80 | 2 | 322.2 | 3.7 | 67.3 | 9.7 |
| −1 5 1 | 1.7626 | 51.83 | 2 | 445.0 | 7.0 | 95.0 | 19.3 |
| 1 5 0 | 1.7623 | 51.84 | 2 | 358.4 | 4.5 | 74.7 | 11.9 |
| 1 5 −6 | 1.7620 | 51.85 | 2 | 335.6 | 4.0 | 67.8 | 9.8 |
| 1 −4 6 | 1.7406 | 52.53 | 2 | 314.2 | 3.4 | 60.6 | 7.7 |
| −1 4 3 | 1.7391 | 52.58 | 2 | 313.5 | 3.4 | 62.6 | 8.2 |
| 4 −3 1 | 1.5954 | 57.74 | 2 | 340.1 | 3.2 | 82.4 | 12.2 |
| −4 3 2 | 1.5943 | 57.79 | 2 | 378.2 | 4.0 | 90.8 | 14.8 |
| 1 −3 7 | 1.5938 | 57.81 | 2 | 270.6 | 2.0 | 71.3 | 9.1 |
| 4 3 −2 | 1.5936 | 57.81 | 2 | 271.9 | 2.0 | 71.4 | 9.1 |
| 1 3 4 | 1.5930 | 57.84 | 2 | 298.1 | 2.5 | 69.6 | 8.7 |
| 3 −5 1 | 1.5926 | 57.85 | 2 | 413.0 | 4.7 | 100.4 | 18.0 |
| 4 3 −5 | 1.5926 | 57.85 | 2 | 306.9 | 2.6 | 82.5 | 12.2 |
| −1 3 5 | 1.5923 | 57.86 | 2 | 306.0 | 2.6 | 80.1 | 11.5 |
| 1 3 −8 | 1.5922 | 57.87 | 2 | 331.1 | 3.0 | 76.0 | 10.3 |
| 0 5 −7 | 1.5910 | 57.91 | 2 | 320.1 | 2.8 | 76.2 | 10.4 |
| 0 5 2 | 1.5906 | 57.93 | 2 | 338.3 | 3.1 | 81.1 | 11.7 |
| 3 5 −4 | 1.5904 | 57.94 | 2 | 406.4 | 4.5 | 93.6 | 15.7 |
| 4 −2 2 | 1.5780 | 58.44 | 2 | 447.2 | 5.4 | 83.3 | 12.2 |
| 2 −2 6 | 1.5769 | 58.48 | 2 | 464.5 | 5.8 | 85.6 | 12.9 |
| 4 2 0 | 1.5768 | 58.49 | 2 | 483.5 | 6.3 | 86.6 | 13.2 |
| 2 2 4 | 1.5761 | 58.51 | 2 | 527.8 | 7.5 | 90.5 | 14.4 |
| 4 2 −6 | 1.5748 | 58.57 | 2 | 435.0 | 5.1 | 77.4 | 10.5 |
| −2 2 6 | 1.5746 | 58.58 | 2 | 411.9 | 4.5 | 75.3 | 9.9 |
| 2 2 −8 | 1.5742 | 58.59 | 2 | 474.8 | 6.0 | 79.5 | 11.1 |
| 0 6 −6 | 1.5716 | 58.70 | 2 | 419.5 | 4.7 | 78.2 | 10.7 |
| 2 6 −4 | 1.5709 | 58.73 | 2 | 463.2 | 5.7 | 75.5 | 10.0 |
| −5 1 2 | 1.4652 | 63.44 | 2 | 179.7 | 0.7 | 105.2 | 17.3 |
| 5 1 −3 | 1.4646 | 63.46 | 2 | 188.0 | 0.8 | 107.1 | 17.9 |
| 0 1 −8 | 1.4635 | 63.52 | 2 | 139.7 | 0.4 | 112.3 | 19.6 |
| 0 1 7 | 1.4634 | 63.52 | 2 | 115.2 | 0.3 | 82.4 | 10.6 |
| 3 −5 4 | 1.4633 | 63.53 | 2 | 171.6 | 0.7 | 106.4 | 17.6 |
| −4 1 6 | 1.4633 | 63.53 | 2 | 405.9 | 3.7 | 74.1 | 8.5 |
| 2 −5 6 | 1.4628 | 63.55 | 2 | 263.4 | 1.6 | 122.8 | 23.5 |
| −3 5 2 | 1.4618 | 63.60 | 2 | 277.5 | 1.7 | 134.1 | 27.9 |
| 3 5 −1 | 1.4614 | 63.62 | 2 | 144.8 | 0.5 | 112.0 | 19.5 |
| 2 5 1 | 1.4613 | 63.62 | 2 | 165.3 | 0.6 | 113.0 | 19.8 |
| −2 5 3 | 1.4612 | 63.63 | 2 | 173.9 | 0.7 | 108.8 | 18.4 |
| 2 5 −8 | 1.4604 | 63.67 | 2 | 242.4 | 1.3 | 133.5 | 27.6 |
| 3 5 −7 | 1.4603 | 63.67 | 2 | 86.2 | 0.2 | 101.1 | 15.9 |
| 1 −7 3 | 1.4594 | 63.72 | 2 | 368.2 | 3.0 | 72.5 | 8.2 |
| 2 1 6 | 1.3615 | 68.91 | 2 | 254.2 | 1.2 | 96.0 | 12.8 |
| 4 3 1 | 1.3611 | 68.93 | 2 | 244.2 | 1.1 | 80.9 | 9.1 |
| −5 1 5 | 1.3611 | 68.93 | 2 | 216.0 | 0.9 | 76.6 | 8.2 |
| 5 1 −6 | 1.3607 | 68.96 | 2 | 180.9 | 0.6 | 85.1 | 10.1 |
| −2 1 8 | 1.3600 | 69.00 | 2 | 292.0 | 1.6 | 103.8 | 14.9 |
| 2 1 −9 | 1.3599 | 69.01 | 2 | 218.4 | 0.9 | 82.6 | 9.5 |
| −3 3 6 | 1.3597 | 69.02 | 2 | 164.1 | 0.5 | 79.0 | 8.6 |
| 4 3 −8 | 1.3593 | 69.04 | 2 | 262.2 | 1.3 | 90.9 | 11.5 |
| 2 −7 4 | 1.3581 | 69.11 | 2 | 263.3 | 1.3 | 86.1 | 10.3 |
| 1 −7 0 | 1.3571 | 69.17 | 2 | 193.2 | 0.7 | 88.1 | 10.7 |
| 1 7 −1 | 1.3568 | 69.18 | 2 | 345.1 | 2.2 | 108.7 | 16.3 |
| 1 7 −7 | 1.3567 | 69.19 | 2 | 207.1 | 0.8 | 76.4 | 8.1 |
| 2 7 −3 | 1.3567 | 69.19 | 2 | 213.5 | 0.9 | 90.9 | 11.4 |
| 2 7 −6 | 1.3565 | 69.20 | 2 | 230.3 | 1.0 | 90.6 | 11.3 |

## Ordering F1-26

DFT's static cell, in P1, has a = 7.363, b = 10.400 and c = 12.742 Å, with α = 65.9°, β = 73.3° and γ = 90.0°. The thermal strain comes from the learned potential's phonons in twelve strained cells. To first order it is the elastic compliance times Σ E·γ/V, where E is a mode's energy with its zero-point part, γ its Grüneisen tensor and V the volume. At 300 K that gives 0.23%, 0.40% and 0.37% along a, b and c. The cell then has a = 7.380, b = 10.442 and c = 12.790 Å, with α = 65.9°, β = 73.3° and γ = 90.0°, which is 1.0% larger in volume. The fractional coordinates are left as DFT's.

### Thermal motion

An atom of mass m has U = Σ E·e·e*/(m·ω²), averaged over the mesh's wave vectors and summed over the branches, where E is a mode's energy with its zero-point part and e the atom's part of its eigenvector. These come from the learned potential's harmonic phonons, on a mesh of 8×6×6. A finite mesh misses a little of the longest waves' motion. At 300 K the distinct sites have the following, in Å², with B = 8π²U for the mean.

| Element and Wyckoff letter | x | y | z | Least U | Middle | Greatest | Mean U | B |
| --- | --- | --- | --- | --- | --- | --- | --- | --- |
| Hg a | 0.4316 | 0.2417 | 0.1192 | 0.0074 | 0.0242 | 0.0427 | 0.0248 | 1.95 |
| Hg a | 0.5516 | 0.3654 | 0.8806 | 0.0084 | 0.0195 | 0.0363 | 0.0214 | 1.69 |
| Ag a | 0.2405 | 0.1275 | 0.0006 | 0.0153 | 0.0181 | 0.0725 | 0.0353 | 2.79 |
| Ag a | 0.7364 | 0.1214 | 0.0011 | 0.0152 | 0.0181 | 0.0730 | 0.0354 | 2.80 |
| Sb a | 0.0684 | 0.4570 | 0.8361 | 0.0023 | 0.0032 | 0.0035 | 0.0030 | 0.24 |
| Sb a | 0.9035 | 0.2920 | 0.1668 | 0.0023 | 0.0030 | 0.0033 | 0.0029 | 0.23 |
| Sb a | 0.2321 | 0.6254 | 0.0017 | 0.0023 | 0.0033 | 0.0037 | 0.0031 | 0.25 |
| Sb a | 0.7321 | 0.6221 | 0.0016 | 0.0023 | 0.0033 | 0.0037 | 0.0031 | 0.25 |
| O a | 0.9830 | 0.6922 | 0.9996 | 0.0038 | 0.0072 | 0.0191 | 0.0100 | 0.79 |
| O a | 0.9825 | 0.2989 | 0.0011 | 0.0033 | 0.0065 | 0.0108 | 0.0069 | 0.54 |
| O a | 0.7184 | 0.4296 | 0.1313 | 0.0035 | 0.0070 | 0.0116 | 0.0073 | 0.58 |
| O a | 0.2448 | 0.5636 | 0.8714 | 0.0034 | 0.0065 | 0.0161 | 0.0087 | 0.68 |
| O a | 0.8553 | 0.5684 | 0.8654 | 0.0035 | 0.0066 | 0.0128 | 0.0076 | 0.60 |
| O a | 0.1192 | 0.4320 | 0.1291 | 0.0034 | 0.0063 | 0.0136 | 0.0077 | 0.61 |
| O a | 0.4840 | 0.5578 | 0.9977 | 0.0038 | 0.0071 | 0.0185 | 0.0098 | 0.77 |
| O a | 0.4823 | 0.9491 | 0.0014 | 0.0033 | 0.0065 | 0.0108 | 0.0069 | 0.54 |
| O a | 0.7454 | 0.8148 | 0.8717 | 0.0034 | 0.0065 | 0.0161 | 0.0087 | 0.68 |
| O a | 0.2186 | 0.6877 | 0.1316 | 0.0035 | 0.0070 | 0.0114 | 0.0073 | 0.58 |
| O a | 0.6178 | 0.6870 | 0.1293 | 0.0034 | 0.0063 | 0.0135 | 0.0077 | 0.61 |
| O a | 0.3554 | 0.8153 | 0.8658 | 0.0035 | 0.0066 | 0.0128 | 0.0076 | 0.60 |
| K a | 0.7529 | 0.6214 | 0.4888 | 0.0072 | 0.0074 | 0.0382 | 0.0176 | 1.39 |
| Hg a | 0.9327 | 0.8895 | 0.1189 | 0.0074 | 0.0239 | 0.0443 | 0.0252 | 1.99 |
| K a | 0.6193 | 0.4811 | 0.3277 | 0.0070 | 0.0073 | 0.0806 | 0.0316 | 2.50 |
| K a | 0.1187 | 0.4406 | 0.3279 | 0.0070 | 0.0073 | 0.0808 | 0.0317 | 2.50 |
| Sb a | 0.4034 | 0.7902 | 0.1670 | 0.0023 | 0.0031 | 0.0033 | 0.0029 | 0.23 |
| Sb a | 0.2394 | 0.6249 | 0.5015 | 0.0022 | 0.0030 | 0.0030 | 0.0027 | 0.22 |
| Sb a | 0.5710 | 0.9549 | 0.3374 | 0.0024 | 0.0033 | 0.0036 | 0.0031 | 0.24 |
| Sb a | 0.0709 | 0.9568 | 0.3374 | 0.0024 | 0.0033 | 0.0036 | 0.0031 | 0.24 |
| O a | 0.3277 | 0.0377 | 0.3247 | 0.0035 | 0.0067 | 0.0089 | 0.0064 | 0.50 |
| O a | 0.3255 | 0.6384 | 0.3345 | 0.0032 | 0.0058 | 0.0094 | 0.0061 | 0.48 |
| O a | 0.0636 | 0.7694 | 0.4677 | 0.0033 | 0.0067 | 0.0107 | 0.0069 | 0.55 |
| O a | 0.5809 | 0.8980 | 0.2045 | 0.0034 | 0.0061 | 0.0121 | 0.0072 | 0.57 |
| O a | 0.1912 | 0.8976 | 0.2064 | 0.0033 | 0.0063 | 0.0123 | 0.0073 | 0.57 |
| O a | 0.4537 | 0.7666 | 0.4659 | 0.0033 | 0.0063 | 0.0107 | 0.0068 | 0.54 |
| O a | 0.8278 | 0.8865 | 0.3246 | 0.0035 | 0.0067 | 0.0089 | 0.0064 | 0.50 |
| O a | 0.8256 | 0.2764 | 0.3343 | 0.0032 | 0.0058 | 0.0094 | 0.0061 | 0.48 |
| O a | 0.0806 | 0.1462 | 0.2044 | 0.0034 | 0.0061 | 0.0121 | 0.0072 | 0.57 |
| O a | 0.5636 | 0.0122 | 0.4677 | 0.0033 | 0.0067 | 0.0108 | 0.0069 | 0.55 |
| O a | 0.9538 | 0.0168 | 0.4659 | 0.0033 | 0.0063 | 0.0107 | 0.0068 | 0.54 |
| O a | 0.6916 | 0.1449 | 0.2064 | 0.0033 | 0.0063 | 0.0123 | 0.0073 | 0.57 |
| Hg a | 0.0507 | 0.0040 | 0.8806 | 0.0085 | 0.0191 | 0.0373 | 0.0216 | 1.71 |
| K a | 0.2530 | 0.1392 | 0.4887 | 0.0072 | 0.0074 | 0.0382 | 0.0176 | 1.39 |
| Tl a | 0.0403 | 0.8265 | 0.6955 | 0.0111 | 0.0165 | 0.0662 | 0.0312 | 2.47 |
| Tl a | 0.5411 | 0.7273 | 0.6959 | 0.0111 | 0.0166 | 0.0667 | 0.0314 | 2.48 |
| Sb a | 0.7393 | 0.1230 | 0.5014 | 0.0022 | 0.0030 | 0.0030 | 0.0027 | 0.22 |
| Sb a | 0.5683 | 0.9562 | 0.8362 | 0.0023 | 0.0032 | 0.0035 | 0.0030 | 0.24 |
| Sb a | 0.9057 | 0.2905 | 0.6668 | 0.0024 | 0.0030 | 0.0034 | 0.0029 | 0.23 |
| Sb a | 0.4058 | 0.2920 | 0.6668 | 0.0024 | 0.0030 | 0.0034 | 0.0029 | 0.23 |
| O a | 0.6513 | 0.3627 | 0.6764 | 0.0035 | 0.0065 | 0.0087 | 0.0062 | 0.49 |
| O a | 0.6581 | 0.9730 | 0.6688 | 0.0032 | 0.0065 | 0.0131 | 0.0076 | 0.60 |
| O a | 0.3953 | 0.1026 | 0.7977 | 0.0033 | 0.0062 | 0.0121 | 0.0072 | 0.57 |
| O a | 0.9148 | 0.2325 | 0.5373 | 0.0032 | 0.0057 | 0.0096 | 0.0062 | 0.49 |
| O a | 0.5315 | 0.2364 | 0.5356 | 0.0033 | 0.0062 | 0.0089 | 0.0061 | 0.48 |
| O a | 0.7824 | 0.1017 | 0.7993 | 0.0034 | 0.0061 | 0.0118 | 0.0071 | 0.56 |
| O a | 0.1509 | 0.2099 | 0.6771 | 0.0035 | 0.0065 | 0.0087 | 0.0063 | 0.49 |
| O a | 0.1583 | 0.6078 | 0.6687 | 0.0032 | 0.0065 | 0.0131 | 0.0076 | 0.60 |
| O a | 0.4147 | 0.4793 | 0.5371 | 0.0032 | 0.0057 | 0.0096 | 0.0062 | 0.49 |
| O a | 0.8950 | 0.3498 | 0.7973 | 0.0033 | 0.0062 | 0.0121 | 0.0072 | 0.57 |
| O a | 0.2831 | 0.3492 | 0.7989 | 0.0034 | 0.0061 | 0.0118 | 0.0071 | 0.56 |
| O a | 0.0317 | 0.4772 | 0.5356 | 0.0033 | 0.0062 | 0.0089 | 0.0061 | 0.48 |

| T (K) | Mean U of Hg | Mean U of Ag | Mean U of Sb | Mean U of O | Mean U of K | Mean U of Tl |
| --- | --- | --- | --- | --- | --- | --- |
| 0 | 0.0018 | 0.0028 | 0.0008 | 0.0031 | 0.0039 | 0.0021 |
| 100 | 0.0079 | 0.0121 | 0.0012 | 0.0038 | 0.0090 | 0.0106 |
| 200 | 0.0156 | 0.0237 | 0.0021 | 0.0053 | 0.0167 | 0.0209 |
| 300 | 0.0233 | 0.0354 | 0.0030 | 0.0072 | 0.0246 | 0.0313 |
| 400 | 0.0310 | 0.0471 | 0.0039 | 0.0091 | 0.0326 | 0.0418 |
| 600 | 0.0464 | 0.0705 | 0.0058 | 0.0132 | 0.0487 | 0.0626 |
| 900 | 0.0696 | 0.1057 | 0.0086 | 0.0195 | 0.0730 | 0.0938 |

### The strongest X-ray line, worked through

For 0 0 1, d = 11.0813 Å, so 2θ = 7.97° and sin θ/λ = 0.0451 per Å. Each element's sum is over its atoms in the calculated cell of 60, and holds their phases and thermal factors.

| Element | f (electrons) | Sum, real part | Imaginary part |
| --- | --- | --- | --- |
| Hg | 79.09 | 2.925 | −0.003 |
| Ag | 46.29 | 1.994 | 0.011 |
| Sb | 50.11 | −0.014 | −0.005 |
| O | 7.83 | 0.150 | −0.099 |
| K | 18.34 | −2.924 | 1.904 |
| Tl | 80.01 | −0.665 | −1.874 |

Adding f times each sum gives |F| = 246.2 electrons. The line's strength is |F|² times the number of equivalent reflections, 2, times the Lorentz and polarisation factor (1 + cos²2θ)/(sin²θ·cos θ) = 410.9. Neutrons have the same form without the factor 1 + cos²2θ.

### Lines

From 2θ = 3.1° to 70°, 445 distinct reflections reach 1% of the strongest for X-rays or for neutrons. These are the 150 strongest. Reflections that overlap are listed apart.

| h k l | d (Å) | 2θ (°) | Equivalents | X-ray F (electrons) | X-ray strength (strongest = 100) | Neutron F (fm) | Neutron strength (strongest = 100) |
| --- | --- | --- | --- | --- | --- | --- | --- |
| 0 0 1 | 11.0813 | 7.97 | 2 | 246.2 | 100.0 | 34.6 | 91.2 |
| 0 1 0 | 9.4465 | 9.35 | 2 | 145.7 | 25.4 | 21.0 | 24.5 |
| 0 1 1 | 9.4456 | 9.36 | 2 | 146.3 | 25.6 | 21.2 | 24.8 |
| 0 1 −1 | 6.0312 | 14.68 | 2 | 48.2 | 1.1 | 37.9 | 32.5 |
| 0 1 2 | 6.0305 | 14.68 | 2 | 48.9 | 1.1 | 37.9 | 32.5 |
| 1 1 1 | 6.0273 | 14.69 | 2 | 25.2 | 0.3 | 25.2 | 14.4 |
| 1 −1 0 | 6.0257 | 14.69 | 2 | 25.1 | 0.3 | 25.2 | 14.3 |
| 1 1 0 | 5.2968 | 16.72 | 2 | 180.9 | 12.0 | 27.6 | 13.3 |
| −1 1 1 | 5.2955 | 16.73 | 2 | 181.3 | 12.1 | 27.6 | 13.3 |
| 1 1 2 | 5.2926 | 16.74 | 2 | 132.3 | 6.4 | 22.7 | 9.0 |
| 1 −1 1 | 5.2919 | 16.74 | 2 | 131.5 | 6.4 | 22.7 | 9.0 |
| 1 2 1 | 4.1865 | 21.21 | 2 | 136.4 | 4.2 | 27.3 | 8.2 |
| 1 2 2 | 4.1854 | 21.21 | 2 | 219.7 | 10.9 | 35.3 | 13.7 |
| −1 2 1 | 4.1853 | 21.21 | 2 | 135.2 | 4.1 | 27.2 | 8.1 |
| 1 −2 0 | 4.1845 | 21.22 | 2 | 220.5 | 11.0 | 35.3 | 13.7 |
| 0 0 3 | 3.6938 | 24.07 | 2 | 83.0 | 1.2 | 45.4 | 17.7 |
| 2 0 1 | 3.6898 | 24.10 | 2 | 251.0 | 10.9 | 17.5 | 2.6 |
| 2 0 0 | 3.5019 | 25.41 | 2 | 246.5 | 9.4 | 37.0 | 10.6 |
| 0 3 1 | 3.4386 | 25.89 | 2 | 234.8 | 8.2 | 41.3 | 12.8 |
| 0 3 2 | 3.4384 | 25.89 | 2 | 233.7 | 8.1 | 41.0 | 12.6 |
| 2 1 0 | 3.1489 | 28.32 | 2 | 280.3 | 9.6 | 41.8 | 11.0 |
| 0 3 0 | 3.1488 | 28.32 | 2 | 198.1 | 4.8 | 33.9 | 7.3 |
| 1 3 2 | 3.1484 | 28.32 | 2 | 290.6 | 10.4 | 38.0 | 9.1 |
| −2 1 1 | 3.1484 | 28.32 | 2 | 277.8 | 9.5 | 41.4 | 10.8 |
| −1 3 1 | 3.1477 | 28.33 | 2 | 289.9 | 10.3 | 37.8 | 9.0 |
| 2 1 3 | 3.1464 | 28.34 | 2 | 311.4 | 11.9 | 45.1 | 12.8 |
| 2 −1 2 | 3.1461 | 28.35 | 2 | 311.7 | 11.9 | 45.2 | 12.9 |
| 0 2 −2 | 3.0156 | 29.60 | 2 | 844.0 | 79.6 | 119.1 | 82.4 |
| 0 2 4 | 3.0152 | 29.60 | 2 | 844.8 | 79.7 | 119.0 | 82.3 |
| 2 2 2 | 3.0136 | 29.62 | 2 | 778.4 | 67.6 | 117.6 | 80.2 |
| 2 −2 0 | 3.0129 | 29.63 | 2 | 779.1 | 67.7 | 117.7 | 80.4 |
| 2 0 −2 | 2.6119 | 34.31 | 2 | 666.9 | 36.1 | 34.8 | 5.3 |
| 0 4 2 | 2.6105 | 34.32 | 2 | 451.3 | 16.5 | 66.5 | 19.5 |
| 2 0 4 | 2.6091 | 34.34 | 2 | 548.0 | 24.3 | 42.6 | 8.0 |
| 2 3 2 | 2.5161 | 35.65 | 2 | 346.3 | 9.0 | 59.8 | 14.7 |
| 2 3 3 | 2.5156 | 35.66 | 2 | 256.5 | 4.9 | 52.3 | 11.2 |
| −2 3 1 | 2.5154 | 35.67 | 2 | 345.2 | 8.9 | 59.6 | 14.6 |
| 2 −3 0 | 2.5150 | 35.67 | 2 | 257.8 | 5.0 | 52.6 | 11.3 |
| 1 4 2 | 2.4463 | 36.71 | 2 | 331.8 | 7.7 | 54.8 | 11.7 |
| 1 4 3 | 2.4461 | 36.71 | 2 | 256.6 | 4.6 | 48.2 | 9.0 |
| −1 4 2 | 2.4459 | 36.71 | 2 | 331.2 | 7.7 | 54.7 | 11.6 |
| −1 4 1 | 2.4457 | 36.72 | 2 | 258.7 | 4.7 | 48.4 | 9.1 |
| 1 3 −1 | 2.3968 | 37.49 | 2 | 127.6 | 1.1 | 56.2 | 11.8 |
| −1 3 4 | 2.3962 | 37.50 | 2 | 124.5 | 1.0 | 56.1 | 11.8 |
| 2 3 1 | 2.3960 | 37.51 | 2 | 96.7 | 0.6 | 66.8 | 16.7 |
| 1 3 5 | 2.3954 | 37.52 | 2 | 26.1 | 0.0 | 60.8 | 13.8 |
| 1 −3 2 | 2.3954 | 37.52 | 2 | 26.3 | 0.0 | 60.8 | 13.8 |
| −2 3 2 | 2.3953 | 37.52 | 2 | 93.9 | 0.6 | 66.5 | 16.5 |
| 2 3 4 | 2.3948 | 37.53 | 2 | 85.2 | 0.5 | 62.5 | 14.6 |
| 3 1 2 | 2.3945 | 37.53 | 2 | 58.2 | 0.2 | 80.4 | 24.2 |
| 2 −3 1 | 2.3944 | 37.53 | 2 | 81.1 | 0.4 | 62.8 | 14.8 |
| 3 −1 1 | 2.3942 | 37.54 | 2 | 59.5 | 0.2 | 80.4 | 24.2 |
| 0 0 5 | 2.2163 | 40.68 | 2 | 297.9 | 5.0 | 62.1 | 12.5 |
| 2 0 5 | 2.2143 | 40.72 | 2 | 358.4 | 7.2 | 56.1 | 10.2 |
| 1 2 −3 | 2.1330 | 42.34 | 2 | 268.5 | 3.7 | 126.8 | 48.4 |
| −1 2 5 | 2.1326 | 42.35 | 2 | 266.7 | 3.6 | 126.8 | 48.4 |
| 0 4 −1 | 2.1320 | 42.36 | 2 | 208.3 | 2.2 | 110.6 | 36.8 |
| 0 4 5 | 2.1317 | 42.37 | 2 | 209.0 | 2.2 | 110.5 | 36.7 |
| 1 −2 4 | 2.1317 | 42.37 | 2 | 202.1 | 2.1 | 118.0 | 41.9 |
| 1 2 6 | 2.1316 | 42.37 | 2 | 203.1 | 2.1 | 118.3 | 42.1 |
| 3 2 1 | 2.1315 | 42.37 | 2 | 68.8 | 0.2 | 82.2 | 20.3 |
| 2 4 3 | 2.1313 | 42.37 | 2 | 47.5 | 0.1 | 71.8 | 15.5 |
| −3 2 1 | 2.1310 | 42.38 | 2 | 72.8 | 0.3 | 82.5 | 20.5 |
| −2 4 1 | 2.1308 | 42.39 | 2 | 44.5 | 0.1 | 71.6 | 15.4 |
| 3 2 4 | 2.1303 | 42.40 | 2 | 42.5 | 0.1 | 77.6 | 18.1 |
| 3 −2 2 | 2.1299 | 42.40 | 2 | 51.5 | 0.1 | 77.6 | 18.1 |
| 2 1 −3 | 2.0110 | 45.04 | 2 | 148.6 | 1.0 | 88.3 | 21.1 |
| −2 1 4 | 2.0108 | 45.05 | 2 | 148.1 | 1.0 | 87.9 | 20.9 |
| 0 3 −3 | 2.0104 | 45.06 | 2 | 43.8 | 0.1 | 83.9 | 19.0 |
| 3 1 −1 | 2.0102 | 45.06 | 2 | 46.5 | 0.1 | 83.1 | 18.7 |
| 0 3 6 | 2.0102 | 45.06 | 2 | 47.8 | 0.1 | 83.5 | 18.8 |
| −3 1 2 | 2.0100 | 45.07 | 2 | 52.5 | 0.1 | 83.1 | 18.6 |
| 0 5 1 | 2.0097 | 45.08 | 2 | 16.9 | 0.0 | 78.5 | 16.6 |
| 0 5 4 | 2.0096 | 45.08 | 2 | 13.8 | 0.0 | 78.6 | 16.7 |
| 3 3 3 | 2.0091 | 45.09 | 2 | 236.9 | 2.5 | 135.1 | 49.3 |
| 2 1 6 | 2.0090 | 45.09 | 2 | 77.6 | 0.3 | 69.6 | 13.1 |
| 2 −1 5 | 2.0090 | 45.09 | 2 | 75.3 | 0.3 | 70.2 | 13.3 |
| 3 −3 0 | 2.0086 | 45.10 | 2 | 237.6 | 2.5 | 135.1 | 49.2 |
| 3 1 5 | 2.0083 | 45.11 | 2 | 32.2 | 0.0 | 78.0 | 16.4 |
| 3 −1 4 | 2.0081 | 45.11 | 2 | 35.7 | 0.1 | 78.2 | 16.5 |
| 2 0 −4 | 1.9008 | 47.81 | 2 | 329.5 | 4.2 | 63.3 | 9.8 |
| 2 0 6 | 1.8990 | 47.86 | 2 | 319.8 | 4.0 | 63.5 | 9.8 |
| 0 0 6 | 1.8469 | 49.30 | 2 | 614.6 | 13.7 | 179.9 | 75.0 |
| 2 4 0 | 1.8466 | 49.31 | 2 | 577.4 | 12.1 | 176.1 | 71.9 |
| −2 4 4 | 1.8461 | 49.32 | 2 | 578.2 | 12.1 | 176.6 | 72.2 |
| 2 4 6 | 1.8455 | 49.34 | 2 | 552.1 | 11.0 | 173.7 | 69.8 |
| 2 −4 2 | 1.8453 | 49.35 | 2 | 553.8 | 11.1 | 173.7 | 69.8 |
| 4 0 2 | 1.8449 | 49.36 | 2 | 721.7 | 18.8 | 207.9 | 100.0 |
| 4 0 1 | 1.8202 | 50.07 | 2 | 293.2 | 3.0 | 57.4 | 7.4 |
| 1 1 −5 | 1.7663 | 51.71 | 2 | 264.3 | 2.3 | 61.2 | 8.0 |
| −1 1 6 | 1.7662 | 51.71 | 2 | 263.4 | 2.3 | 60.7 | 7.9 |
| 2 3 −2 | 1.7661 | 51.72 | 2 | 347.0 | 3.9 | 81.5 | 14.2 |
| −2 3 5 | 1.7657 | 51.73 | 2 | 346.8 | 3.9 | 81.8 | 14.3 |
| 3 3 0 | 1.7656 | 51.73 | 2 | 265.8 | 2.3 | 58.0 | 7.2 |
| 1 5 0 | 1.7656 | 51.73 | 2 | 363.1 | 4.3 | 74.8 | 12.0 |
| 2 5 2 | 1.7653 | 51.74 | 2 | 233.3 | 1.8 | 58.5 | 7.3 |
| −1 5 5 | 1.7652 | 51.75 | 2 | 362.7 | 4.3 | 74.6 | 11.9 |
| −3 3 3 | 1.7652 | 51.75 | 2 | 266.4 | 2.3 | 57.9 | 7.2 |
| 1 5 6 | 1.7650 | 51.75 | 2 | 401.6 | 5.2 | 81.2 | 14.1 |
| 1 −5 1 | 1.7650 | 51.75 | 2 | 401.4 | 5.2 | 81.4 | 14.2 |
| −2 5 3 | 1.7648 | 51.76 | 2 | 233.3 | 1.8 | 58.7 | 7.4 |
| 2 3 7 | 1.7647 | 51.76 | 2 | 416.7 | 5.6 | 91.3 | 17.8 |
| 2 −3 4 | 1.7646 | 51.77 | 2 | 415.0 | 5.6 | 90.7 | 17.6 |
| 0 5 −2 | 1.5928 | 57.84 | 2 | 301.9 | 2.3 | 81.5 | 11.9 |
| 1 −3 5 | 1.5927 | 57.85 | 2 | 283.9 | 2.0 | 69.2 | 8.6 |
| 0 5 7 | 1.5926 | 57.85 | 2 | 301.1 | 2.3 | 81.0 | 11.7 |
| 1 3 8 | 1.5926 | 57.85 | 2 | 283.2 | 2.0 | 69.2 | 8.6 |
| 4 3 2 | 1.5923 | 57.86 | 2 | 314.3 | 2.5 | 79.5 | 11.3 |
| 3 5 4 | 1.5922 | 57.87 | 2 | 377.1 | 3.6 | 92.7 | 15.4 |
| −4 3 1 | 1.5919 | 57.88 | 2 | 312.0 | 2.4 | 78.9 | 11.1 |
| −3 5 1 | 1.5918 | 57.88 | 2 | 377.6 | 3.6 | 92.7 | 15.4 |
| 4 3 5 | 1.5916 | 57.89 | 2 | 291.3 | 2.1 | 75.4 | 10.2 |
| 4 −3 2 | 1.5913 | 57.90 | 2 | 290.5 | 2.1 | 75.6 | 10.2 |
| 2 2 −4 | 1.5754 | 58.55 | 2 | 516.3 | 6.5 | 90.7 | 14.5 |
| −2 2 6 | 1.5751 | 58.55 | 2 | 517.2 | 6.5 | 91.2 | 14.6 |
| 4 2 0 | 1.5745 | 58.58 | 2 | 463.0 | 5.2 | 85.8 | 12.9 |
| 0 6 0 | 1.5744 | 58.58 | 2 | 364.7 | 3.3 | 63.9 | 7.2 |
| 0 6 6 | 1.5743 | 58.59 | 2 | 365.3 | 3.3 | 63.9 | 7.2 |
| −4 2 2 | 1.5742 | 58.59 | 2 | 464.2 | 5.3 | 85.9 | 12.9 |
| 2 2 8 | 1.5740 | 58.60 | 2 | 401.7 | 3.9 | 75.2 | 9.9 |
| 2 −2 6 | 1.5740 | 58.60 | 2 | 403.0 | 4.0 | 75.1 | 9.9 |
| 4 2 6 | 1.5732 | 58.63 | 2 | 526.7 | 6.8 | 96.4 | 16.3 |
| 4 −2 4 | 1.5730 | 58.64 | 2 | 527.4 | 6.8 | 96.7 | 16.4 |
| 0 1 −7 | 1.4630 | 63.54 | 2 | 111.1 | 0.3 | 100.5 | 15.7 |
| 0 1 8 | 1.4629 | 63.55 | 2 | 112.9 | 0.3 | 100.5 | 15.7 |
| 2 5 −1 | 1.4629 | 63.55 | 2 | 72.1 | 0.1 | 94.2 | 13.8 |
| 3 5 1 | 1.4626 | 63.56 | 2 | 228.9 | 1.1 | 128.8 | 25.8 |
| −2 5 6 | 1.4625 | 63.57 | 2 | 69.3 | 0.1 | 94.2 | 13.8 |
| 1 7 4 | 1.4622 | 63.58 | 2 | 417.6 | 3.6 | 74.1 | 8.5 |
| −3 5 4 | 1.4622 | 63.58 | 2 | 230.6 | 1.1 | 128.7 | 25.7 |
| −1 7 3 | 1.4621 | 63.59 | 2 | 417.4 | 3.6 | 74.1 | 8.5 |
| 2 5 8 | 1.4620 | 63.59 | 2 | 61.4 | 0.1 | 94.5 | 13.9 |
| 2 −5 3 | 1.4619 | 63.59 | 2 | 59.1 | 0.1 | 94.1 | 13.7 |
| 3 5 7 | 1.4618 | 63.60 | 2 | 319.8 | 2.1 | 141.1 | 30.9 |
| 3 −5 2 | 1.4615 | 63.61 | 2 | 319.6 | 2.1 | 141.1 | 30.9 |
| 5 1 3 | 1.4614 | 63.62 | 2 | 95.3 | 0.2 | 94.7 | 13.9 |
| 5 −1 2 | 1.4613 | 63.62 | 2 | 98.1 | 0.2 | 95.0 | 14.0 |
| 2 1 −6 | 1.3605 | 68.97 | 2 | 171.7 | 0.5 | 82.3 | 9.4 |
| −2 1 7 | 1.3604 | 68.98 | 2 | 171.2 | 0.5 | 82.3 | 9.4 |
| −3 3 6 | 1.3601 | 69.00 | 2 | 133.0 | 0.3 | 72.0 | 7.2 |
| 1 7 1 | 1.3597 | 69.01 | 2 | 272.5 | 1.3 | 101.5 | 14.3 |
| 2 7 3 | 1.3596 | 69.02 | 2 | 162.5 | 0.5 | 73.1 | 7.4 |
| −1 7 6 | 1.3595 | 69.03 | 2 | 272.7 | 1.3 | 101.9 | 14.4 |
| 2 −1 8 | 1.3595 | 69.03 | 2 | 287.9 | 1.4 | 101.0 | 14.1 |
| 2 1 9 | 1.3595 | 69.03 | 2 | 287.6 | 1.4 | 101.1 | 14.2 |
| 1 7 7 | 1.3594 | 69.03 | 2 | 224.9 | 0.9 | 96.8 | 13.0 |
| 1 −7 0 | 1.3594 | 69.03 | 2 | 225.3 | 0.9 | 96.6 | 12.9 |
| −2 7 4 | 1.3593 | 69.04 | 2 | 162.3 | 0.5 | 72.9 | 7.4 |
| 3 3 9 | 1.3590 | 69.05 | 2 | 240.4 | 1.0 | 87.8 | 10.7 |
| 3 −3 6 | 1.3590 | 69.06 | 2 | 240.8 | 1.0 | 87.7 | 10.6 |

## Limits

As a test, six supercells were drawn from the harmonic phonons' own distribution of displacements, with zero-point motion. This is the rms force that the harmonic constants miss in them, as a share of the whole, at the first of 100, 300 and 600 K where it passes 40%. The test's supercell is smaller than the phonons', and has harmonic constants of its own. A large share need not shift an element's mean frequency much.

| T (K) | All atoms of ordering F1-1 | O | K | Ag | Sb | Hg | Tl |
| --- | --- | --- | --- | --- | --- | --- | --- |
| 300 | 23% | 20% | 25% | 53% | 21% | 54% | 40% |

| T (K) | All atoms of ordering F1-26 | Hg | Ag | Sb | O | K | Tl |
| --- | --- | --- | --- | --- | --- | --- | --- |
| 300 | 23% | 55% | 55% | 21% | 20% | 28% | 52% |

Texture, absorption, anomalous scattering and diffuse scattering are left out. Each ordering is periodic, so lines that come only from its order would be weaker, broader or absent in a disordered sample. Neutrons are strongly absorbed by natural Hg, and that absorption is left out. For Hg in ordering F1-1 54% of the rms force isn't harmonic at 300 K, so that element's motion is rough from there. For Hg in ordering F1-26 55% of the rms force isn't harmonic at 300 K, so that element's motion is rough from there. No separate long-range electric term is added to the phonons, so the splitting of longitudinal from transverse optical modes is missing at Γ and rough near it.
